# The electronic structure of Na9CaCu9Hg6Pd2Br36, state by state (part 1 of 2)

The nominal charges in Na9CaCu9Hg6Pd2Br36 are Na +1, Ca +2, Cu +1, Hg +2, Pd +2 and Br -1. A search with a learned interatomic potential found its low states, of which a few were chosen to stand for the rest. The states were relaxed in DFT (VASP 6.6.1, r²SCAN+rVV10, PAW, a cutoff of 600 eV, no spin-orbit coupling and no U), keeping their symmetry. They were picked by the potential's energies, as the lowest states of the close polymorphs and of some unlike ones, with samples of the orderings, so some low states are left out. The relaxations used a coarser k-mesh than the final energies and bands. Spins started parallel, so other magnetic orders weren't tried here. A structure is given by its space group, its conventional cell in Å and degrees, and one atom of each site, with its Wyckoff position and fractional coordinates. Wave vectors and meshes refer to the primitive cell that was calculated, which isn't always the one printed. An atom's neighbours are those within 1.2 times the distance of its nearest, with each distance scaled by the two atoms' covalent radii, and any within the sum of those radii.

F1-1, one ordering of polymorph F1, has 63 atoms in the cell that was calculated.
Its relaxation, from the learned potential's structure, with the volume in Å³/atom, the pressure in GPa, the largest force in eV/Å and the energy in meV/atom above the last step's:
27.422 +0.28 0.454 +7.12
26.877 +0.67 0.451 +7.14
27.306 +0.21 0.252 +3.75
27.265 +0.04 0.125 +2.54
27.265 +0.04 0.128 +2.54
26.724 +0.46 0.129 +2.95
27.153 +0.07 0.133 +1.67
27.089 +0.01 0.158 +1.08
26.990 +0.08 0.327 +0.86
27.002 +0.01 0.269 +0.51
27.101 -0.23 0.523 +1.98
27.124 -0.08 0.307 +0.71
27.071 -0.04 0.069 +0.13
27.019 -0.10 0.078 +0.04
26.764 +0.25 0.377 +0.83
26.933 +0.07 0.036 +0.07
26.969 +0.12 0.042 +0.02
27.061 +0.03 0.026 0.00
Relaxed:
P1; a 11.907, b 12.246, c 14.121, α 106.2, β 105.1, γ 110.2
Na 0.879 0.068 0.849
Na 0.716 0.565 0.508
Na 0.377 0.573 0.842
Na 0.716 0.901 0.511
Na 0.737 0.236 0.517
Na 0.890 0.730 0.850
Na 0.556 0.063 0.171
Na 0.234 0.092 0.517
Na 0.568 0.411 0.182
Ca 0.550 0.737 0.181
Cu 0.884 0.476 0.015
Cu 0.239 0.807 0.697
Cu 0.541 0.174 0.876
Cu 0.419 0.237 0.330
Cu 0.191 0.794 0.208
Cu 0.349 0.552 0.463
Cu 0.181 0.447 0.167
Cu 0.180 0.106 0.172
Cu 0.187 0.688 0.942
Hg 0.194 0.398 0.975
Hg 0.559 0.401 0.693
Hg 0.918 0.896 0.328
Hg 0.916 0.229 0.332
Hg 0.980 0.595 0.366
Hg 0.210 0.063 0.984
Pd 0.553 0.068 0.684
Pd 0.546 0.732 0.675
Br 0.978 0.983 0.012
Br 0.774 0.138 0.682
Br 0.464 0.775 0.516
Br 0.984 0.994 0.529
Br 0.971 0.325 0.019
Br 0.783 0.478 0.681
Br 0.485 0.125 0.530
Br 0.998 0.333 0.529
Br 0.027 0.678 0.025
Br 0.770 0.805 0.677
Br 0.445 0.415 0.478
Br 0.005 0.678 0.559
Br 0.321 0.653 0.669
Br 0.136 0.826 0.360
Br 0.820 0.483 0.170
Br 0.315 0.670 0.220
Br 0.336 0.012 0.695
Br 0.109 0.125 0.325
Br 0.779 0.781 0.131
Br 0.325 0.011 0.219
Br 0.331 0.330 0.692
Br 0.132 0.463 0.333
Br 0.789 0.127 0.136
Br 0.304 0.323 0.185
Br 0.651 0.317 0.344
Br 0.451 0.486 0.015
Br 0.128 0.151 0.834
Br 0.660 0.383 0.895
Br 0.663 0.661 0.343
Br 0.425 0.800 0.017
Br 0.111 0.471 0.820
Br 0.625 0.682 0.831
Br 0.664 0.989 0.341
Br 0.463 0.159 0.017
Br 0.150 0.820 0.839
Br 0.622 0.016 0.842
Na has 6 Br at 2.83–3.06 Å; Ca has 6 Br at 2.85–2.91 Å; Cu has 3 or 4 Br at 2.37–2.81 Å; Hg has 2 to 5 Br at 2.47–3.21 Å (uncounted ones from 2.99); Pd has 4 Br at 2.48–2.50 Å.
By those neighbours, the Na polyhedra share corners and edges with one another and form a three-dimensional network; no two Ca share an anion; the Cu polyhedra share corners and edges with one another and form sheets; the Hg polyhedra share corners with one another and form isolated groups; no two Pd share an anion. All the bonds between cations and anions together form a three-dimensional network.

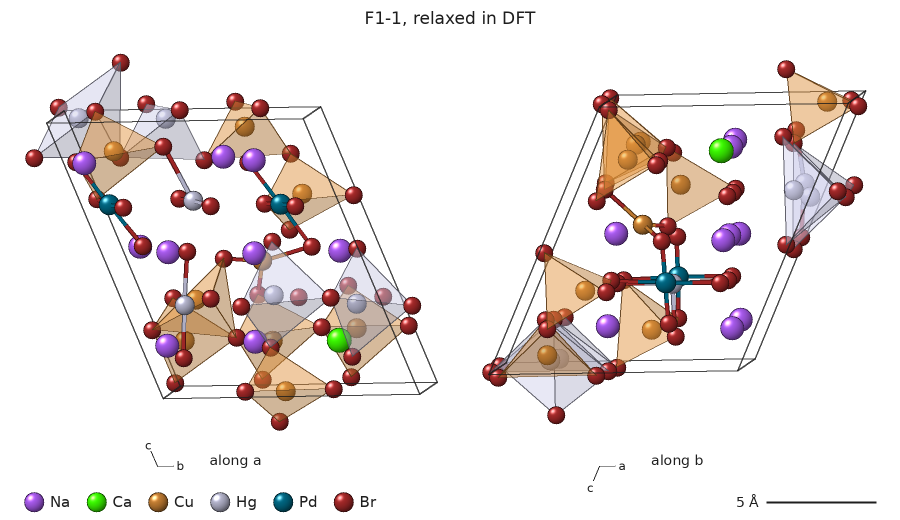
F1-1, relaxed in DFT, seen along a (left) and along b (right), with its conventional cell outlined. Polyhedra are drawn round Cu and Hg where four to nine neighbours enclose it, and the bonds of Na and Ca are left out.

Volume 27.06 Å³/atom. Energy 0.0 meV/atom above DFT's lowest, where the learned potential had 0.0 above its own lowest of these.
On the final k-mesh, 3×2×2, the largest force is 0.032 eV/Å.
The gap is 0.45 eV, and the smallest direct one 0.46 eV.
The valence top lies at k = (0.333, 0.500, 0.000) in the calculated cell's axes, and is 81% Cu d and 17% Br p. Its inverse masses along x, y and z are 0.04, 0.10 and 0.25 per electron mass.
The conduction bottom lies at k = (0.000, 0.000, 0.000) in the calculated cell's axes, and is 53% Pd d, 38% Br p and 4% Cu d. Its inverse masses along x, y and z are 0.19, 0.12 and 0.08 per electron mass.
The relaxation and the bands in r²SCAN+rVV10 took 302.88 CPU core-hours.
In our DFT code, on that code's own k-mesh, r²SCAN without rVV10 gives a gap of 0.46 eV and the hybrid with 20.7% exact exchange 2.14 eV. That share is 1/ε∞, with ε∞ = 4.82 from r²SCAN's linear response for this state. Adding the shift gives 2.14 eV.
The bands nearest the valence top, in eV from it:
Γ: -0.39 -0.39 -0.34 -0.25 -0.23 -0.16 -0.07 -0.01 0.46 0.55 0.69 1.09 1.48 1.69 1.84 2.07
X: -0.41 -0.38 -0.30 -0.28 -0.24 -0.18 -0.08 0.00 0.48 0.58 0.96 1.11 1.46 1.65 1.80 2.08
Y: -0.41 -0.38 -0.34 -0.27 -0.22 -0.17 -0.07 -0.03 0.47 0.54 0.92 1.10 1.47 1.61 1.71 2.09
Z: -0.43 -0.40 -0.35 -0.33 -0.28 -0.19 -0.09 0.00 0.47 0.55 0.98 1.07 1.42 1.63 1.85 2.09
R_2: -0.44 -0.39 -0.37 -0.32 -0.23 -0.22 -0.08 -0.03 0.49 0.55 1.03 1.07 1.54 1.66 1.76 2.07
T_2: -0.42 -0.38 -0.34 -0.27 -0.25 -0.23 -0.07 -0.03 0.47 0.54 0.98 1.06 1.55 1.64 1.72 2.09
U_2: -0.40 -0.38 -0.36 -0.31 -0.24 -0.21 -0.07 0.00 0.50 0.57 1.00 1.03 1.50 1.65 1.80 2.04
V_2: -0.39 -0.37 -0.31 -0.27 -0.23 -0.19 -0.09 -0.02 0.46 0.57 0.94 1.10 1.45 1.72 1.75 2.08
0.2 of the way from Γ to X: -0.39 -0.39 -0.34 -0.25 -0.23 -0.16 -0.07 -0.01 0.46 0.55 0.71 1.09 1.47 1.69 1.83 2.08
0.4 of the way from Γ to X: -0.40 -0.39 -0.33 -0.26 -0.24 -0.17 -0.08 -0.01 0.47 0.56 0.78 1.10 1.47 1.68 1.82 2.08
0.6 of the way from Γ to X: -0.41 -0.38 -0.32 -0.27 -0.24 -0.17 -0.09 -0.01 0.47 0.57 0.86 1.10 1.46 1.66 1.81 2.08
0.8 of the way from Γ to X: -0.41 -0.38 -0.31 -0.27 -0.24 -0.18 -0.09 0.00 0.48 0.58 0.94 1.11 1.46 1.65 1.80 2.08
0.2 of the way from Y to Γ: -0.41 -0.38 -0.34 -0.26 -0.23 -0.16 -0.07 -0.03 0.47 0.54 0.89 1.10 1.47 1.62 1.72 2.09
0.4 of the way from Y to Γ: -0.41 -0.38 -0.34 -0.26 -0.23 -0.16 -0.07 -0.03 0.47 0.54 0.83 1.10 1.46 1.65 1.76 2.09
0.6 of the way from Y to Γ: -0.40 -0.38 -0.34 -0.25 -0.23 -0.16 -0.07 -0.02 0.46 0.54 0.76 1.10 1.46 1.67 1.80 2.08
0.8 of the way from Y to Γ: -0.40 -0.39 -0.34 -0.25 -0.23 -0.16 -0.07 -0.01 0.46 0.55 0.71 1.09 1.47 1.69 1.83 2.08
0.2 of the way from Γ to Z: -0.40 -0.39 -0.34 -0.25 -0.24 -0.17 -0.07 -0.01 0.46 0.55 0.71 1.09 1.47 1.68 1.84 2.08
0.4 of the way from Γ to Z: -0.41 -0.40 -0.34 -0.26 -0.24 -0.19 -0.08 -0.01 0.46 0.55 0.77 1.09 1.46 1.67 1.84 2.08
0.6 of the way from Γ to Z: -0.42 -0.40 -0.35 -0.29 -0.25 -0.20 -0.08 0.00 0.47 0.55 0.86 1.09 1.45 1.65 1.85 2.09
0.8 of the way from Γ to Z: -0.43 -0.40 -0.35 -0.32 -0.27 -0.19 -0.09 0.00 0.47 0.55 0.94 1.08 1.43 1.64 1.85 2.09
0.2 of the way from R_2 to Γ: -0.42 -0.39 -0.37 -0.31 -0.23 -0.22 -0.08 -0.02 0.49 0.55 1.02 1.07 1.54 1.64 1.76 2.07
0.4 of the way from R_2 to Γ: -0.41 -0.38 -0.36 -0.30 -0.23 -0.21 -0.08 -0.02 0.49 0.55 0.96 1.07 1.52 1.64 1.75 2.07
0.6 of the way from R_2 to Γ: -0.40 -0.38 -0.35 -0.28 -0.23 -0.19 -0.07 -0.01 0.48 0.55 0.85 1.08 1.49 1.67 1.77 2.07
0.8 of the way from R_2 to Γ: -0.39 -0.38 -0.35 -0.26 -0.23 -0.17 -0.07 -0.01 0.46 0.55 0.74 1.09 1.48 1.69 1.81 2.07
0.2 of the way from Γ to T_2: -0.40 -0.39 -0.34 -0.26 -0.23 -0.17 -0.07 -0.01 0.46 0.55 0.71 1.09 1.48 1.69 1.82 2.07
0.4 of the way from Γ to T_2: -0.40 -0.39 -0.34 -0.26 -0.23 -0.20 -0.07 -0.01 0.46 0.54 0.78 1.09 1.49 1.69 1.80 2.08
0.6 of the way from Γ to T_2: -0.41 -0.39 -0.34 -0.27 -0.23 -0.22 -0.07 -0.02 0.47 0.54 0.87 1.08 1.50 1.69 1.75 2.08
0.8 of the way from Γ to T_2: -0.42 -0.38 -0.34 -0.27 -0.25 -0.23 -0.07 -0.03 0.47 0.54 0.94 1.07 1.53 1.67 1.73 2.08
0.2 of the way from U_2 to Γ: -0.40 -0.38 -0.36 -0.31 -0.24 -0.21 -0.07 0.00 0.50 0.57 0.95 1.06 1.50 1.66 1.80 2.04
0.4 of the way from U_2 to Γ: -0.40 -0.39 -0.35 -0.29 -0.23 -0.21 -0.07 0.00 0.49 0.56 0.87 1.07 1.49 1.67 1.81 2.05
0.6 of the way from U_2 to Γ: -0.39 -0.39 -0.35 -0.27 -0.23 -0.19 -0.07 0.00 0.47 0.56 0.78 1.08 1.48 1.68 1.82 2.06
0.8 of the way from U_2 to Γ: -0.39 -0.39 -0.35 -0.26 -0.23 -0.17 -0.07 -0.01 0.46 0.55 0.71 1.09 1.48 1.69 1.83 2.07
0.2 of the way from Γ to V_2: -0.39 -0.39 -0.34 -0.25 -0.23 -0.16 -0.07 -0.01 0.46 0.55 0.71 1.09 1.47 1.69 1.83 2.08
0.4 of the way from Γ to V_2: -0.39 -0.38 -0.33 -0.26 -0.23 -0.17 -0.08 -0.02 0.46 0.56 0.77 1.10 1.47 1.70 1.81 2.08
0.6 of the way from Γ to V_2: -0.39 -0.38 -0.32 -0.26 -0.23 -0.18 -0.09 -0.02 0.46 0.57 0.85 1.10 1.46 1.70 1.79 2.08
0.8 of the way from Γ to V_2: -0.39 -0.37 -0.31 -0.26 -0.23 -0.18 -0.09 -0.02 0.46 0.57 0.92 1.10 1.46 1.71 1.76 2.08
The density of states per eV and atom, smeared by 0.1 eV, against the energy in eV from the valence top. An orbital's share counts only what lies in the atoms' spheres. Energies with no states are left out. Columns: total, Ca d, Cu d, Br p, Br d, Pd d, Hg s, Hg d.
-8.0: 0.06 0.00 0.00 0.01 0.00 0.00 0.00 0.04
-7.8: 0.36 0.00 0.00 0.04 0.00 0.00 0.00 0.24
-7.6: 0.38 0.00 0.00 0.03 0.00 0.00 0.00 0.28
-7.4: 0.99 0.00 0.00 0.05 0.00 0.00 0.00 0.78
-7.2: 1.59 0.00 0.00 0.04 0.00 0.00 0.00 1.31
-7.0: 1.12 0.00 0.00 0.02 0.00 0.00 0.00 0.94
-6.8: 0.25 0.00 0.00 0.00 0.00 0.00 0.00 0.22
-6.2: 0.09 0.00 0.00 0.02 0.00 0.00 0.01 0.01
-6.0: 0.21 0.00 0.00 0.06 0.00 0.00 0.02 0.02
-5.8: 0.32 0.00 0.01 0.10 0.00 0.01 0.03 0.02
-5.6: 0.49 0.00 0.01 0.16 0.00 0.02 0.04 0.02
-5.4: 0.34 0.00 0.01 0.11 0.00 0.02 0.02 0.01
-5.2: 0.58 0.00 0.01 0.21 0.00 0.07 0.02 0.01
-5.0: 0.53 0.00 0.01 0.20 0.00 0.06 0.01 0.01
-4.8: 0.44 0.00 0.02 0.18 0.00 0.02 0.00 0.01
-4.6: 0.49 0.00 0.03 0.21 0.00 0.01 0.00 0.01
-4.4: 0.93 0.00 0.05 0.42 0.00 0.02 0.00 0.01
-4.2: 1.14 0.00 0.08 0.52 0.00 0.03 0.00 0.01
-4.0: 1.14 0.00 0.09 0.53 0.00 0.02 0.00 0.02
-3.8: 1.08 0.00 0.09 0.51 0.00 0.02 0.00 0.02
-3.6: 1.11 0.00 0.09 0.54 0.00 0.02 0.00 0.02
-3.4: 1.07 0.00 0.09 0.52 0.00 0.02 0.00 0.02
-3.2: 1.04 0.00 0.08 0.51 0.00 0.02 0.00 0.02
-3.0: 1.15 0.00 0.08 0.58 0.00 0.03 0.00 0.02
-2.8: 1.24 0.00 0.08 0.64 0.00 0.03 0.00 0.03
-2.6: 1.33 0.00 0.08 0.71 0.00 0.02 0.00 0.04
-2.4: 1.24 0.00 0.08 0.66 0.00 0.03 0.00 0.04
-2.2: 0.82 0.00 0.07 0.41 0.00 0.04 0.00 0.03
-2.0: 0.69 0.00 0.09 0.26 0.00 0.15 0.00 0.01
-1.8: 0.74 0.00 0.29 0.15 0.00 0.16 0.00 0.01
-1.6: 0.69 0.00 0.32 0.11 0.00 0.15 0.00 0.01
-1.4: 0.72 0.00 0.42 0.09 0.00 0.10 0.00 0.01
-1.2: 0.93 0.00 0.72 0.07 0.00 0.03 0.00 0.00
-1.0: 1.24 0.00 0.99 0.09 0.00 0.02 0.00 0.00
-0.8: 1.22 0.00 0.95 0.11 0.00 0.02 0.00 0.00
-0.6: 0.92 0.00 0.69 0.10 0.00 0.01 0.00 0.00
-0.4: 0.85 0.00 0.61 0.11 0.00 0.02 0.00 0.00
-0.2: 0.51 0.00 0.34 0.08 0.00 0.02 0.00 0.00
0.0: 0.25 0.00 0.17 0.04 0.00 0.00 0.00 0.00
0.2: 0.02 0.00 0.01 0.00 0.00 0.00 0.00 0.00
0.4: 0.13 0.00 0.01 0.04 0.00 0.05 0.00 0.00
0.6: 0.18 0.00 0.01 0.06 0.00 0.07 0.00 0.00
0.8: 0.05 0.00 0.01 0.02 0.00 0.00 0.01 0.00
1.0: 0.19 0.00 0.02 0.06 0.00 0.00 0.04 0.00
1.2: 0.08 0.00 0.01 0.02 0.00 0.00 0.02 0.00
1.4: 0.10 0.00 0.00 0.03 0.00 0.00 0.02 0.00
1.6: 0.20 0.00 0.00 0.07 0.00 0.00 0.05 0.01
1.8: 0.16 0.00 0.00 0.05 0.00 0.00 0.04 0.00
2.0: 0.11 0.00 0.00 0.04 0.00 0.00 0.03 0.00
2.2: 0.06 0.00 0.00 0.02 0.00 0.00 0.01 0.00
2.8: 0.01 0.00 0.00 0.00 0.00 0.00 0.00 0.00
3.0: 0.06 0.00 0.00 0.01 0.00 0.00 0.00 0.00
3.2: 0.06 0.00 0.00 0.01 0.00 0.00 0.00 0.00
3.4: 0.07 0.00 0.00 0.01 0.00 0.00 0.00 0.00
3.6: 0.16 0.00 0.00 0.02 0.01 0.00 0.00 0.00
3.8: 0.22 0.01 0.00 0.02 0.01 0.00 0.00 0.00
4.0: 0.39 0.06 0.00 0.03 0.01 0.00 0.00 0.00
4.2: 0.42 0.08 0.00 0.03 0.02 0.00 0.00 0.00
4.4: 0.40 0.05 0.00 0.04 0.02 0.00 0.00 0.00
4.6: 0.42 0.02 0.01 0.04 0.02 0.00 0.00 0.00
4.8: 0.42 0.01 0.01 0.04 0.02 0.00 0.00 0.00
5.0: 0.43 0.02 0.01 0.04 0.02 0.00 0.00 0.00
5.2: 0.54 0.03 0.01 0.04 0.03 0.00 0.00 0.00
5.4: 0.63 0.04 0.01 0.05 0.04 0.00 0.00 0.00
5.6: 0.63 0.04 0.01 0.05 0.04 0.00 0.00 0.00
5.8: 0.59 0.04 0.01 0.05 0.04 0.00 0.00 0.00
6.0: 0.58 0.03 0.01 0.05 0.04 0.00 0.00 0.00
6.2: 0.60 0.02 0.01 0.05 0.04 0.00 0.00 0.00
6.4: 0.57 0.01 0.01 0.05 0.04 0.00 0.00 0.00
6.6: 0.56 0.01 0.01 0.05 0.05 0.00 0.00 0.00
6.8: 0.67 0.01 0.01 0.06 0.06 0.00 0.00 0.00
7.0: 0.70 0.01 0.01 0.06 0.06 0.00 0.00 0.00
7.2: 0.74 0.01 0.01 0.07 0.07 0.00 0.00 0.00
7.4: 0.74 0.01 0.01 0.07 0.07 0.00 0.00 0.00
7.6: 0.78 0.01 0.01 0.07 0.07 0.00 0.00 0.00
7.8: 0.75 0.01 0.01 0.07 0.07 0.00 0.00 0.00
8.0: 0.78 0.01 0.01 0.07 0.08 0.00 0.00 0.00
8.2: 0.79 0.01 0.01 0.07 0.08 0.00 0.00 0.00
8.4: 0.78 0.01 0.01 0.07 0.08 0.00 0.00 0.00
8.6: 0.78 0.01 0.01 0.07 0.09 0.00 0.00 0.00
8.8: 0.82 0.01 0.01 0.08 0.09 0.00 0.00 0.00
9.0: 0.78 0.01 0.01 0.07 0.09 0.00 0.00 0.00
9.2: 0.76 0.01 0.01 0.06 0.10 0.00 0.00 0.00
9.4: 0.72 0.01 0.01 0.06 0.09 0.00 0.00 0.00

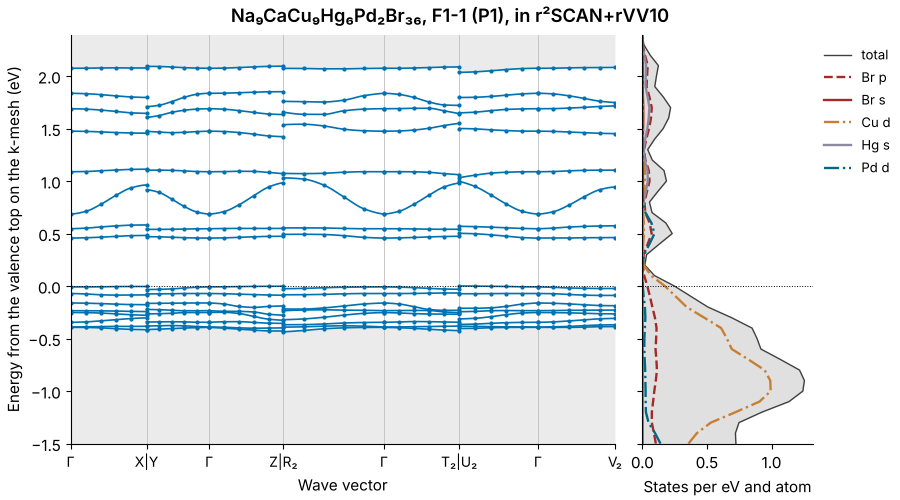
Bands and density of states of F1-1, in its cell of 63 atoms. The gap is 0.45 eV and indirect. The valence top lies at k = (0.33, 0.50, 0.00) in the calculated cell's axes with most weight on Cu d, and the conduction bottom at Γ with most on Pd d. Dots are calculated levels and lines join them in order of energy; only 16 bands round the valence top were kept, and any others lie in the grey areas.

F1-2, an ordering of polymorph F1, has 63 atoms in the cell that was calculated.
Its relaxation, from the learned potential's structure, with the volume in Å³/atom, the pressure in GPa, the largest force in eV/Å and the energy in meV/atom above the last step's:
27.419 +0.29 0.525 +6.61
26.874 +0.67 0.531 +6.35
26.944 +0.43 0.341 +2.55
27.009 +0.19 0.149 +0.82
27.007 +0.03 0.195 +0.41
27.035 0.00 0.134 +0.26
26.999 +0.10 0.168 +0.34
27.078 +0.02 0.093 +0.09
27.085 +0.04 0.113 +0.04
27.070 +0.07 0.025 0.00
Relaxed:
P1; a 11.910, b 12.247, c 14.126, α 106.2, β 104.9, γ 110.3
Na 0.887 0.077 0.857
Na 0.717 0.567 0.504
Na 0.373 0.560 0.845
Na 0.716 0.897 0.506
Na 0.730 0.233 0.512
Na 0.889 0.733 0.849
Na 0.563 0.065 0.167
Na 0.228 0.076 0.515
Na 0.559 0.402 0.180
Ca 0.542 0.729 0.178
Cu 0.879 0.455 0.005
Cu 0.218 0.781 0.684
Cu 0.597 0.169 0.898
Cu 0.420 0.218 0.351
Cu 0.203 0.801 0.180
Cu 0.336 0.559 0.491
Cu 0.198 0.481 0.206
Cu 0.190 0.136 0.196
Cu 0.194 0.686 0.979
Hg 0.550 0.058 0.689
Hg 0.547 0.399 0.668
Hg 0.909 0.910 0.315
Hg 0.923 0.249 0.354
Hg 0.974 0.620 0.351
Hg 0.200 0.040 0.921
Pd 0.549 0.734 0.681
Pd 0.211 0.398 0.012
Br 0.015 0.996 0.009
Br 0.778 0.139 0.680
Br 0.470 0.789 0.529
Br 0.976 0.985 0.516
Br 0.998 0.336 0.029
Br 0.780 0.478 0.676
Br 0.469 0.137 0.498
Br 0.000 0.338 0.552
Br 0.004 0.669 0.020
Br 0.772 0.808 0.679
Br 0.445 0.428 0.463
Br 0.994 0.668 0.544
Br 0.321 0.644 0.671
Br 0.124 0.831 0.332
Br 0.807 0.477 0.158
Br 0.328 0.698 0.242
Br 0.314 0.988 0.684
Br 0.117 0.144 0.338
Br 0.768 0.790 0.120
Br 0.319 0.016 0.194
Br 0.329 0.323 0.684
Br 0.129 0.482 0.352
Br 0.812 0.150 0.157
Br 0.288 0.328 0.164
Br 0.648 0.316 0.342
Br 0.436 0.473 0.013
Br 0.108 0.134 0.798
Br 0.658 0.358 0.875
Br 0.661 0.658 0.338
Br 0.424 0.798 0.017
Br 0.130 0.464 0.867
Br 0.622 0.670 0.828
Br 0.664 0.988 0.338
Br 0.461 0.154 0.009
Br 0.143 0.788 0.832
Br 0.640 0.996 0.879
Na has 6 Br at 2.80–3.09 Å; Ca has 6 Br at 2.84–2.93 Å; Cu has 3 or 4 Br at 2.31–2.75 Å; Hg has 2 to 4 Br at 2.47–3.07 Å (uncounted ones from 3.02); Pd has 4 Br at 2.48–2.59 Å.
By those neighbours, the Na polyhedra share corners and edges with one another and form a three-dimensional network; no two Ca share an anion; the Cu polyhedra share corners with one another and form sheets; no two Hg share an anion; no two Pd share an anion. All the bonds between cations and anions together form a three-dimensional network.

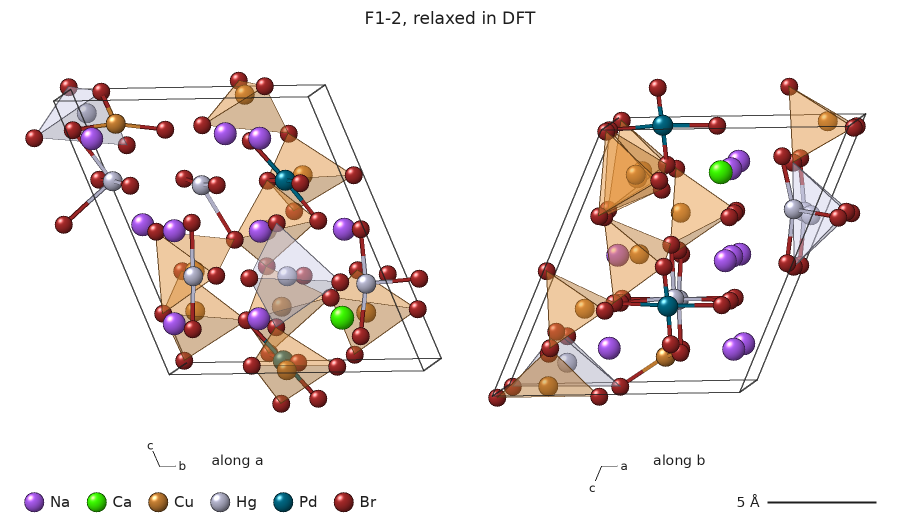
F1-2, relaxed in DFT, seen along a (left) and along b (right), with its conventional cell outlined. Polyhedra are drawn round Cu and Hg where four to nine neighbours enclose it, and the bonds of Na and Ca are left out.

Volume 27.07 Å³/atom. Energy +2.1 meV/atom above DFT's lowest, where the learned potential had +3.9 above its own lowest of these.
On the final k-mesh, 3×2×2, the largest force is 0.029 eV/Å.
The gap is 0.26 eV, and the smallest direct one 0.27 eV.
The valence top lies at k = (0.333, 0.500, 0.500) in the calculated cell's axes, and is 76% Cu d and 20% Br p. Its inverse masses along x, y and z are 0.06, 0.07 and 0.03 per electron mass.
The conduction bottom lies at k = (0.000, 0.500, 0.500) in the calculated cell's axes, and is 49% Pd d, 35% Br p and 10% Cu d. Its inverse masses along x, y and z are 0.36, 0.28 and 0.32 per electron mass.
The relaxation and the bands in r²SCAN+rVV10 took 390.73 CPU core-hours.
In our DFT code, on that code's own k-mesh, r²SCAN without rVV10 gives a gap of 0.26 eV and the hybrid with 20.7% exact exchange 1.70 eV. That share is 1/ε∞, with ε∞ = 4.82 from r²SCAN's linear response for F1-1. Adding the shift gives 1.70 eV.
The density of states per eV and atom, smeared by 0.1 eV, against the energy in eV from the valence top. An orbital's share counts only what lies in the atoms' spheres. Energies with no states are left out. Columns: total, Ca d, Cu d, Br p, Pd d, Hg s, Hg d.
-8.0: 0.12 0.00 0.00 0.01 0.00 0.00 0.08
-7.8: 0.51 0.00 0.00 0.06 0.00 0.00 0.35
-7.6: 0.25 0.00 0.00 0.02 0.00 0.00 0.18
-7.4: 1.03 0.00 0.00 0.04 0.00 0.00 0.84
-7.2: 1.72 0.00 0.00 0.05 0.00 0.00 1.42
-7.0: 1.02 0.00 0.00 0.02 0.00 0.00 0.86
-6.8: 0.13 0.00 0.00 0.00 0.00 0.00 0.11
-6.2: 0.06 0.00 0.00 0.02 0.00 0.00 0.00
-6.0: 0.38 0.00 0.01 0.13 0.01 0.02 0.02
-5.8: 0.43 0.00 0.01 0.14 0.01 0.04 0.02
-5.6: 0.45 0.00 0.01 0.14 0.02 0.04 0.02
-5.4: 0.43 0.00 0.01 0.15 0.04 0.02 0.01
-5.2: 0.43 0.00 0.01 0.16 0.04 0.01 0.01
-5.0: 0.43 0.00 0.02 0.17 0.03 0.00 0.01
-4.8: 0.42 0.00 0.02 0.17 0.02 0.00 0.01
-4.6: 0.55 0.00 0.02 0.24 0.02 0.00 0.01
-4.4: 1.00 0.00 0.05 0.45 0.02 0.00 0.01
-4.2: 1.09 0.00 0.07 0.50 0.02 0.00 0.01
-4.0: 1.07 0.00 0.07 0.50 0.02 0.00 0.02
-3.8: 1.07 0.00 0.08 0.51 0.02 0.00 0.02
-3.6: 1.13 0.00 0.10 0.54 0.02 0.00 0.02
-3.4: 1.08 0.00 0.09 0.53 0.02 0.00 0.02
-3.2: 1.14 0.00 0.09 0.57 0.02 0.00 0.02
-3.0: 1.15 0.00 0.08 0.58 0.03 0.00 0.02
-2.8: 1.26 0.00 0.08 0.66 0.03 0.00 0.03
-2.6: 1.30 0.00 0.07 0.69 0.03 0.00 0.03
-2.4: 1.17 0.00 0.07 0.61 0.04 0.00 0.04
-2.2: 0.91 0.00 0.07 0.42 0.11 0.00 0.03
-2.0: 0.72 0.00 0.07 0.28 0.16 0.00 0.02
-1.8: 0.47 0.00 0.11 0.10 0.15 0.00 0.01
-1.6: 0.54 0.00 0.32 0.06 0.07 0.00 0.01
-1.4: 0.77 0.00 0.58 0.06 0.04 0.00 0.00
-1.2: 1.56 0.00 1.22 0.11 0.06 0.00 0.00
-1.0: 1.31 0.00 1.02 0.11 0.03 0.00 0.00
-0.8: 1.18 0.00 0.88 0.13 0.02 0.00 0.00
-0.6: 0.99 0.00 0.71 0.13 0.02 0.00 0.00
-0.4: 0.56 0.00 0.38 0.09 0.02 0.00 0.00
-0.2: 0.30 0.00 0.20 0.05 0.01 0.00 0.00
0.0: 0.19 0.00 0.13 0.03 0.01 0.00 0.00
0.2: 0.11 0.00 0.02 0.03 0.04 0.00 0.00
0.4: 0.20 0.00 0.02 0.06 0.08 0.00 0.00
0.6: 0.02 0.00 0.00 0.00 0.01 0.00 0.00
0.8: 0.01 0.00 0.00 0.00 0.00 0.00 0.00
1.0: 0.09 0.00 0.01 0.03 0.00 0.02 0.00
1.2: 0.12 0.00 0.01 0.03 0.00 0.03 0.00
1.4: 0.14 0.00 0.00 0.04 0.00 0.04 0.00
1.6: 0.25 0.00 0.01 0.08 0.00 0.06 0.01
1.8: 0.18 0.00 0.00 0.06 0.00 0.05 0.00
2.0: 0.13 0.00 0.00 0.04 0.00 0.03 0.01
2.2: 0.02 0.00 0.00 0.01 0.00 0.01 0.00
2.8: 0.05 0.00 0.00 0.01 0.00 0.00 0.00
3.0: 0.08 0.00 0.00 0.01 0.00 0.00 0.00
3.2: 0.04 0.00 0.00 0.01 0.00 0.00 0.00
3.4: 0.11 0.00 0.00 0.01 0.00 0.00 0.00
3.6: 0.13 0.00 0.00 0.01 0.00 0.00 0.00
3.8: 0.26 0.01 0.01 0.03 0.00 0.00 0.00
4.0: 0.40 0.06 0.01 0.03 0.00 0.00 0.00
4.2: 0.42 0.08 0.00 0.03 0.00 0.00 0.00
4.4: 0.38 0.05 0.01 0.03 0.00 0.00 0.00
4.6: 0.42 0.02 0.01 0.04 0.00 0.00 0.00
4.8: 0.44 0.01 0.01 0.04 0.00 0.00 0.00
5.0: 0.45 0.02 0.01 0.04 0.00 0.00 0.00
5.2: 0.55 0.03 0.01 0.04 0.00 0.00 0.00
5.4: 0.63 0.04 0.01 0.05 0.00 0.00 0.00
5.6: 0.61 0.05 0.01 0.05 0.00 0.00 0.00
5.8: 0.60 0.04 0.01 0.05 0.00 0.00 0.00
6.0: 0.61 0.02 0.01 0.05 0.00 0.00 0.00

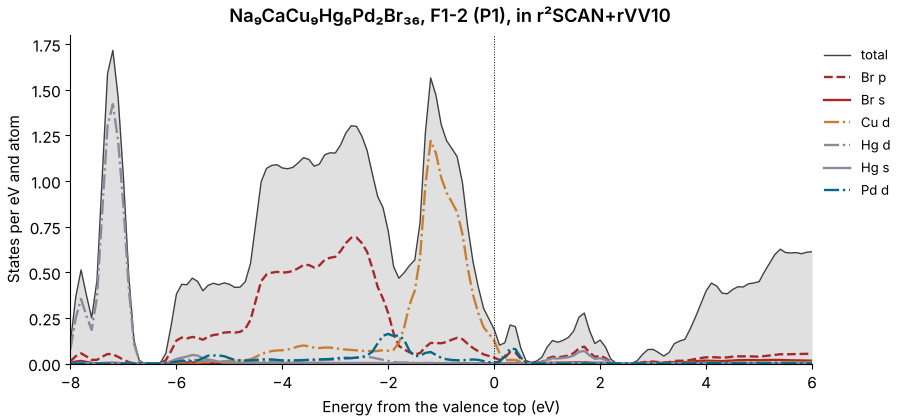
Density of states of F1-2, smeared by 0.1 eV. The gap on the k-mesh is 0.26 eV. The valence top has most weight on Cu d, and the conduction bottom on Pd d. No bands along a path were calculated for this cell of 63 atoms.

F1-SQS, a special quasirandom structure of polymorph F1, has 63 atoms in the cell that was calculated.
Relaxed:
P1; a 11.936, b 12.277, c 14.100, α 108.5, β 104.3, γ 109.5
Na 0.896 0.074 0.850
Na 0.717 0.571 0.502
Na 0.378 0.569 0.843
Na 0.716 0.897 0.507
Na 0.729 0.230 0.509
Na 0.896 0.735 0.852
Na 0.557 0.059 0.167
Na 0.231 0.077 0.517
Na 0.564 0.406 0.173
Ca 0.560 0.751 0.696
Cu 0.866 0.457 0.010
Cu 0.201 0.796 0.708
Cu 0.506 0.118 0.843
Cu 0.417 0.301 0.337
Cu 0.205 0.777 0.179
Cu 0.311 0.587 0.492
Cu 0.191 0.445 0.160
Cu 0.193 0.100 0.201
Cu 0.198 0.707 0.978
Hg 0.555 0.069 0.668
Hg 0.196 0.386 0.957
Hg 0.559 0.401 0.694
Hg 0.901 0.899 0.330
Hg 0.920 0.232 0.337
Hg 0.001 0.620 0.361
Pd 0.550 0.730 0.177
Pd 0.226 0.070 0.002
Br 0.013 0.998 0.018
Br 0.796 0.146 0.680
Br 0.461 0.804 0.517
Br 0.987 0.991 0.532
Br 0.979 0.326 0.017
Br 0.779 0.478 0.676
Br 0.475 0.143 0.509
Br 0.993 0.334 0.536
Br 0.000 0.662 0.020
Br 0.803 0.818 0.682
Br 0.453 0.479 0.501
Br 0.991 0.664 0.549
Br 0.296 0.646 0.671
Br 0.139 0.822 0.338
Br 0.812 0.478 0.169
Br 0.328 0.662 0.211
Br 0.305 0.986 0.686
Br 0.126 0.145 0.347
Br 0.769 0.789 0.134
Br 0.327 0.995 0.211
Br 0.332 0.325 0.691
Br 0.131 0.465 0.324
Br 0.797 0.130 0.140
Br 0.296 0.298 0.166
Br 0.626 0.313 0.341
Br 0.460 0.497 0.022
Br 0.137 0.149 0.827
Br 0.647 0.333 0.875
Br 0.653 0.661 0.333
Br 0.431 0.790 0.028
Br 0.117 0.490 0.830
Br 0.639 0.667 0.854
Br 0.656 0.974 0.332
Br 0.450 0.144 0.006
Br 0.166 0.840 0.873
Br 0.637 0.997 0.862
Na has 6 Br at 2.80–3.05 Å; Ca has 6 Br at 2.82–3.16 Å; Cu has 3 or 4 Br at 2.35–2.59 Å; Hg has 2 to 5 Br at 2.45–3.17 Å (uncounted ones from 2.99); Pd has 4 or 6 Br at 2.49–2.76 Å.
By those neighbours, the Na polyhedra share corners and edges with one another and form a three-dimensional network; no two Ca share an anion; the Cu polyhedra share corners with one another and form a three-dimensional network; the Hg polyhedra share corners with one another and form isolated groups; no two Pd share an anion. All the bonds between cations and anions together form a three-dimensional network.
Volume 26.95 Å³/atom. Energy +11.7 meV/atom above DFT's lowest, where the learned potential had +20.8 above its own lowest of these.
On the final k-mesh, 3×3×2, the largest force is 0.036 eV/Å.
The gap is 0.27 eV, and the smallest direct one 0.28 eV.
The valence top lies at k = (0.000, 0.333, 0.000) in the calculated cell's axes in the down spin, and is 70% Cu d, 21% Br p and 7% Pd d. Its inverse masses along x, y and z are 0.16, 0.03 and 0.15 per electron mass.
The conduction bottom lies at k = (0.000, 0.000, 0.000) in the calculated cell's axes in the up spin, and is 45% Pd d, 32% Br p and 17% Cu d. Its inverse masses along x, y and z are 0.20, 0.16 and 0.34 per electron mass.
The net moment's size is 2.00 μB for the 63 atoms, with Cu -0.01 to 0.07, Br -0.01 to 0.11 and Pd 0.00 to 1.06 in the atoms' spheres.
The relaxation and the bands in r²SCAN+rVV10 took 5873 s on 60 CPU cores (Intel(R) Xeon(R) Processor), not counting earlier runs of it.

F2-1, one ordering of polymorph F2, has 63 atoms in the cell that was calculated.
Its relaxation, from the learned potential's structure, with the volume in Å³/atom, the pressure in GPa, the largest force in eV/Å and the energy in meV/atom above the last step's:
27.379 +0.28 0.466 +7.79
26.835 +0.67 0.474 +7.65
26.962 +0.38 0.253 +3.96
27.176 +0.01 0.100 +2.71
27.168 -0.06 0.129 +2.49
27.168 -0.03 0.127 +2.49
26.628 +0.39 0.126 +3.05
27.113 -0.01 0.122 +2.08
27.064 +0.01 0.149 +1.60
27.013 +0.04 0.265 +1.35
26.947 +0.13 0.176 +1.24
26.978 +0.09 0.144 +1.16
27.045 +0.03 0.123 +1.11
27.082 +0.03 0.178 +0.87
27.117 +0.07 0.370 +1.15
27.080 +0.07 0.131 +0.72
27.090 +0.05 0.183 +0.51
27.064 +0.03 0.187 +0.77
27.054 +0.06 0.099 +0.34
27.056 -0.02 0.092 +0.31
26.988 +0.17 0.225 +0.77
27.035 +0.08 0.092 +0.29
27.020 +0.27 0.086 +0.24
27.137 +0.04 0.235 +0.53
27.095 +0.07 0.100 +0.16
27.130 +0.11 0.065 +0.11
27.191 +0.01 0.051 +0.06
27.193 -0.03 0.046 +0.03
27.161 +0.24 0.069 +0.02
27.194 +0.43 0.069 +0.01
27.194 0.00 0.030 +0.02
27.742 -0.39 0.031 +0.68
27.207 +0.03 0.021 0.00
Relaxed:
P1; a 11.890, b 12.390, c 14.100, α 105.7, β 105.5, γ 110.6
Na 0.885 0.081 0.858
Na 0.721 0.573 0.520
Na 0.382 0.567 0.843
Na 0.252 0.787 0.535
Na 0.737 0.911 0.517
Na 0.719 0.229 0.514
Na 0.888 0.730 0.849
Na 0.567 0.072 0.180
Na 0.555 0.414 0.171
Ca 0.560 0.739 0.188
Cu 0.862 0.437 0.990
Cu 0.548 0.178 0.888
Cu 0.211 0.134 0.689
Cu 0.428 0.301 0.319
Cu 0.189 0.780 0.177
Cu 0.332 0.556 0.497
Cu 0.177 0.458 0.194
Cu 0.178 0.381 0.934
Cu 0.194 0.112 0.179
Hg 0.543 0.372 0.675
Hg 0.973 0.929 0.333
Hg 0.927 0.231 0.340
Hg 0.921 0.578 0.353
Hg 0.208 0.711 0.989
Hg 0.208 0.053 0.981
Pd 0.550 0.074 0.690
Pd 0.560 0.739 0.680
Br 0.983 0.987 0.016
Br 0.769 0.139 0.683
Br 0.482 0.777 0.516
Br 0.002 0.989 0.534
Br 0.008 0.345 0.012
Br 0.780 0.472 0.683
Br 0.466 0.119 0.532
Br 0.989 0.326 0.535
Br 0.978 0.660 0.025
Br 0.787 0.818 0.687
Br 0.452 0.437 0.489
Br 0.001 0.672 0.553
Br 0.334 0.661 0.672
Br 0.124 0.799 0.335
Br 0.804 0.454 0.156
Br 0.317 0.671 0.219
Br 0.336 0.020 0.710
Br 0.137 0.148 0.338
Br 0.789 0.793 0.143
Br 0.318 0.997 0.207
Br 0.312 0.330 0.675
Br 0.128 0.479 0.350
Br 0.803 0.134 0.143
Br 0.290 0.322 0.176
Br 0.642 0.319 0.345
Br 0.421 0.489 0.018
Br 0.136 0.162 0.836
Br 0.641 0.382 0.891
Br 0.672 0.660 0.347
Br 0.462 0.817 0.019
Br 0.117 0.488 0.825
Br 0.629 0.680 0.832
Br 0.666 0.990 0.346
Br 0.464 0.161 0.025
Br 0.142 0.818 0.841
Br 0.625 0.023 0.848
Na has 5 or 6 Br at 2.84–3.09 Å; Ca has 6 Br at 2.85–2.92 Å; Cu has 3 or 4 Br at 2.36–2.64 Å; Hg has 2 to 5 Br at 2.47–2.98 Å (uncounted ones from 3.02); Pd has 4 Br at 2.47–2.50 Å.
By those neighbours, the Na polyhedra share corners and edges with one another and form a three-dimensional network; no two Ca share an anion; the Cu polyhedra share corners with one another and form sheets; the Hg polyhedra share corners with one another and form isolated groups; no two Pd share an anion. All the bonds between cations and anions together form a three-dimensional network.

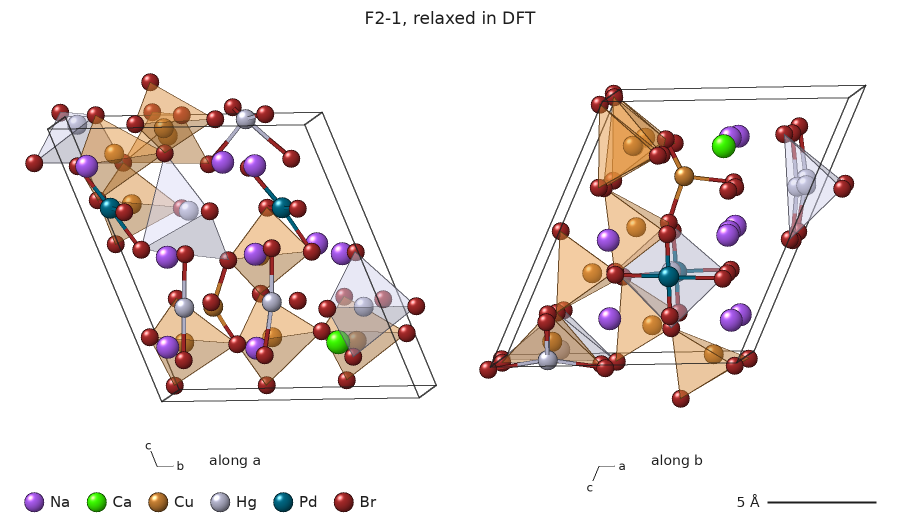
F2-1, relaxed in DFT, seen along a (left) and along b (right), with its conventional cell outlined. Polyhedra are drawn round Cu and Hg where four to nine neighbours enclose it, and the bonds of Na and Ca are left out.

Volume 27.21 Å³/atom. Energy +1.7 meV/atom above DFT's lowest, where the learned potential had +1.2 above its own lowest of these.
On the final k-mesh, 3×2×2, the largest force is 0.017 eV/Å.
The gap is 0.50 eV, and direct to within 0.005 eV.
The valence top lies at k = (0.000, 0.000, 0.000) in the calculated cell's axes, and is 80% Cu d and 17% Br p. Its inverse masses along x, y and z are 0.04, 0.00 and 0.21 per electron mass.
The conduction bottom lies at k = (0.000, 0.000, 0.500) in the calculated cell's axes, and is 48% Pd d, 38% Br p and 8% Cu d. Its inverse masses along x, y and z are 0.23, 0.01 and 0.05 per electron mass.
The relaxation and the bands in r²SCAN+rVV10 took 8834 s on 60 CPU cores (AMD EPYC), not counting earlier runs of it.
In our DFT code, on that code's own k-mesh, r²SCAN without rVV10 gives a gap of 0.51 eV and the hybrid with 20.7% exact exchange 2.13 eV. That share is 1/ε∞, with ε∞ = 4.82 from r²SCAN's linear response for F1-1, since this one's own ε∞ wasn't calculated. Adding the shift gives 2.12 eV.
The density of states per eV and atom, smeared by 0.1 eV, against the energy in eV from the valence top. An orbital's share counts only what lies in the atoms' spheres. Energies with no states are left out. Columns: total, Ca d, Cu d, Br p, Br d, Pd d, Hg d.
-8.0: 0.07 0.00 0.00 0.01 0.00 0.00 0.04
-7.8: 0.13 0.00 0.00 0.02 0.00 0.00 0.09
-7.6: 0.43 0.00 0.00 0.03 0.00 0.00 0.33
-7.4: 0.95 0.00 0.00 0.05 0.00 0.00 0.74
-7.2: 1.43 0.00 0.00 0.04 0.00 0.00 1.18
-7.0: 1.31 0.00 0.00 0.03 0.00 0.00 1.10
-6.8: 0.33 0.00 0.00 0.01 0.00 0.00 0.28
-6.6: 0.01 0.00 0.00 0.00 0.00 0.00 0.01
-6.2: 0.07 0.00 0.00 0.02 0.00 0.00 0.01
-6.0: 0.22 0.00 0.00 0.06 0.00 0.00 0.02
-5.8: 0.41 0.00 0.01 0.13 0.00 0.01 0.02
-5.6: 0.44 0.00 0.01 0.15 0.00 0.01 0.02
-5.4: 0.29 0.00 0.01 0.10 0.00 0.02 0.01
-5.2: 0.56 0.00 0.01 0.20 0.00 0.08 0.01
-5.0: 0.55 0.00 0.01 0.21 0.00 0.06 0.01
-4.8: 0.43 0.00 0.01 0.17 0.00 0.02 0.01
-4.6: 0.49 0.00 0.02 0.21 0.00 0.01 0.01
-4.4: 0.84 0.00 0.05 0.38 0.00 0.02 0.01
-4.2: 1.18 0.00 0.08 0.53 0.00 0.03 0.01
-4.0: 1.21 0.00 0.10 0.56 0.00 0.03 0.02
-3.8: 1.18 0.00 0.10 0.55 0.00 0.02 0.02
-3.6: 1.02 0.00 0.09 0.48 0.00 0.02 0.02
-3.4: 1.06 0.00 0.09 0.51 0.00 0.02 0.02
-3.2: 1.14 0.00 0.09 0.56 0.00 0.03 0.02
-3.0: 1.25 0.00 0.09 0.63 0.00 0.03 0.02
-2.8: 1.20 0.00 0.08 0.62 0.00 0.03 0.03
-2.6: 1.22 0.00 0.07 0.65 0.00 0.02 0.03
-2.4: 1.15 0.00 0.08 0.61 0.00 0.02 0.04
-2.2: 0.89 0.00 0.07 0.46 0.00 0.04 0.03
-2.0: 0.57 0.00 0.06 0.23 0.00 0.10 0.01
-1.8: 0.66 0.00 0.21 0.15 0.00 0.16 0.01
-1.6: 0.80 0.00 0.36 0.12 0.00 0.18 0.01
-1.4: 0.71 0.00 0.40 0.09 0.00 0.10 0.01
-1.2: 1.14 0.00 0.91 0.08 0.00 0.02 0.00
-1.0: 1.23 0.00 0.97 0.10 0.00 0.02 0.01
-0.8: 1.12 0.00 0.86 0.11 0.00 0.02 0.00
-0.6: 1.04 0.00 0.77 0.12 0.00 0.02 0.00
-0.4: 0.77 0.00 0.55 0.10 0.00 0.02 0.00
-0.2: 0.48 0.00 0.33 0.07 0.00 0.01 0.00
0.0: 0.22 0.00 0.15 0.03 0.00 0.00 0.00
0.2: 0.02 0.00 0.01 0.00 0.00 0.00 0.00
0.4: 0.12 0.00 0.01 0.04 0.00 0.05 0.00
0.6: 0.20 0.00 0.01 0.06 0.00 0.08 0.00
0.8: 0.05 0.00 0.01 0.02 0.00 0.00 0.00
1.0: 0.15 0.00 0.02 0.05 0.00 0.00 0.00
1.2: 0.11 0.00 0.01 0.03 0.00 0.00 0.00
1.4: 0.14 0.00 0.01 0.04 0.00 0.00 0.00
1.6: 0.19 0.00 0.01 0.06 0.00 0.00 0.00
1.8: 0.13 0.00 0.00 0.04 0.00 0.00 0.00
2.0: 0.11 0.00 0.00 0.04 0.00 0.00 0.00
2.2: 0.06 0.00 0.00 0.02 0.00 0.00 0.00
2.8: 0.01 0.00 0.00 0.00 0.00 0.00 0.00
3.0: 0.06 0.00 0.00 0.01 0.00 0.00 0.00
3.2: 0.07 0.00 0.00 0.01 0.00 0.00 0.00
3.4: 0.02 0.00 0.00 0.00 0.00 0.00 0.00
3.6: 0.14 0.00 0.00 0.01 0.00 0.00 0.00
3.8: 0.25 0.01 0.00 0.02 0.01 0.00 0.00
4.0: 0.27 0.03 0.00 0.02 0.01 0.00 0.00
4.2: 0.45 0.09 0.00 0.03 0.02 0.00 0.00
4.4: 0.43 0.06 0.00 0.04 0.02 0.00 0.00
4.6: 0.49 0.03 0.01 0.05 0.02 0.00 0.00
4.8: 0.51 0.02 0.01 0.05 0.02 0.00 0.00
5.0: 0.46 0.02 0.01 0.04 0.02 0.00 0.00
5.2: 0.53 0.02 0.01 0.04 0.03 0.00 0.00
5.4: 0.60 0.04 0.01 0.05 0.03 0.00 0.00
5.6: 0.60 0.04 0.01 0.05 0.04 0.00 0.00
5.8: 0.60 0.04 0.01 0.05 0.04 0.00 0.00
6.0: 0.57 0.03 0.01 0.05 0.04 0.00 0.00
6.2: 0.61 0.02 0.01 0.05 0.04 0.00 0.00
6.4: 0.57 0.01 0.01 0.05 0.04 0.00 0.00
6.6: 0.59 0.01 0.01 0.05 0.05 0.00 0.00
6.8: 0.61 0.01 0.01 0.06 0.05 0.00 0.00

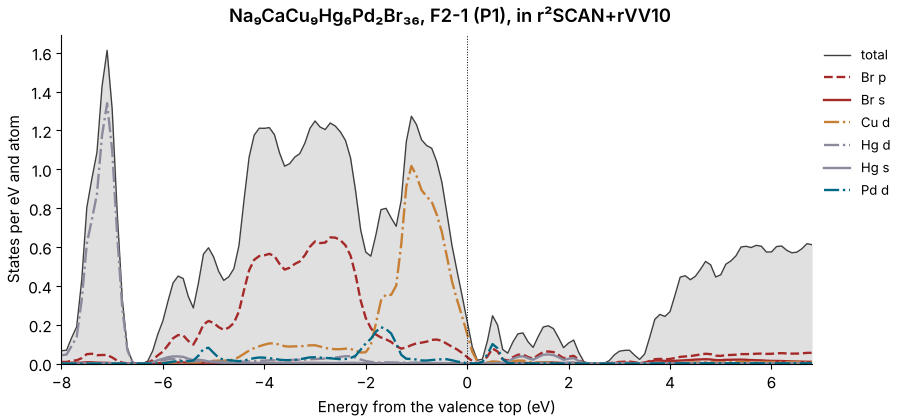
Density of states of F2-1, smeared by 0.1 eV. The gap on the k-mesh is 0.50 eV. The valence top has most weight on Cu d, and the conduction bottom on Pd d. No bands along a path were calculated for this cell of 63 atoms.

F2-5, an ordering of polymorph F2, has 63 atoms in the cell that was calculated.
Relaxed:
P1; a 11.886, b 12.203, c 14.079, α 106.8, β 106.1, γ 109.1
Na 0.895 0.093 0.857
Na 0.723 0.580 0.523
Na 0.382 0.560 0.839
Na 0.237 0.745 0.518
Na 0.732 0.909 0.519
Na 0.713 0.233 0.513
Na 0.889 0.732 0.851
Na 0.562 0.074 0.174
Na 0.549 0.406 0.172
Ca 0.561 0.741 0.187
Cu 0.863 0.459 0.983
Cu 0.518 0.176 0.861
Cu 0.220 0.132 0.682
Cu 0.418 0.256 0.325
Cu 0.323 0.901 0.328
Cu 0.302 0.495 0.503
Cu 0.199 0.476 0.196
Cu 0.189 0.410 0.963
Cu 0.176 0.137 0.203
Hg 0.566 0.759 0.699
Hg 0.956 0.922 0.338
Hg 0.915 0.230 0.335
Hg 0.908 0.569 0.334
Hg 0.197 0.685 0.990
Hg 0.192 0.027 0.928
Pd 0.543 0.059 0.675
Pd 0.549 0.392 0.679
Br 0.015 0.009 0.017
Br 0.765 0.142 0.679
Br 0.479 0.757 0.507
Br 0.998 0.998 0.540
Br 0.009 0.358 0.018
Br 0.771 0.473 0.683
Br 0.451 0.079 0.503
Br 0.981 0.327 0.533
Br 0.999 0.681 0.034
Br 0.822 0.835 0.695
Br 0.458 0.415 0.504
Br 0.988 0.658 0.536
Br 0.298 0.630 0.663
Br 0.115 0.794 0.340
Br 0.785 0.447 0.133
Br 0.323 0.697 0.222
Br 0.326 0.996 0.690
Br 0.128 0.149 0.355
Br 0.788 0.794 0.140
Br 0.324 0.019 0.214
Br 0.327 0.325 0.674
Br 0.134 0.474 0.347
Br 0.796 0.129 0.135
Br 0.309 0.336 0.198
Br 0.648 0.327 0.344
Br 0.423 0.488 0.020
Br 0.143 0.176 0.831
Br 0.636 0.374 0.858
Br 0.676 0.662 0.345
Br 0.442 0.809 0.016
Br 0.111 0.468 0.814
Br 0.643 0.703 0.860
Br 0.669 0.995 0.344
Br 0.455 0.155 0.007
Br 0.133 0.789 0.823
Br 0.629 0.025 0.843
Na has 6 Br at 2.85–3.06 Å; Ca has 6 Br at 2.83–2.93 Å; Cu has 3 or 4 Br at 2.34–2.69 Å; Hg has 2 to 5 Br at 2.46–3.00 Å (uncounted ones from 2.98); Pd has 4 Br at 2.47–2.55 Å.
By those neighbours, the Na polyhedra share corners and edges with one another and form a three-dimensional network; no two Ca share an anion; the Cu polyhedra share corners and edges with one another and form sheets; the Hg polyhedra share corners with one another and form isolated groups; no two Pd share an anion. All the bonds between cations and anions together form a three-dimensional network.
Volume 26.72 Å³/atom. Energy +7.3 meV/atom above DFT's lowest, where the learned potential had +7.7 above its own lowest of these.
On the final k-mesh, 3×3×2, the largest force is 0.032 eV/Å.
The gap is 0.43 eV, and the smallest direct one 0.43 eV.
The valence top lies at k = (0.333, 0.333, 0.000) in the calculated cell's axes, and is 80% Cu d and 18% Br p. Its inverse masses along x, y and z are 0.06, 0.08 and 0.24 per electron mass.
The conduction bottom lies at k = (0.000, 0.333, 0.000) in the calculated cell's axes, and is 49% Pd d, 34% Br p and 10% Cu d. Its inverse masses along x, y and z are 0.23, 0.07 and 0.30 per electron mass.
The relaxation and the bands in r²SCAN+rVV10 took 175.33 CPU core-hours.
In our DFT code, on that code's own k-mesh, r²SCAN without rVV10 gives a gap of 0.43 eV and the hybrid with 20.7% exact exchange 1.88 eV. That share is 1/ε∞, with ε∞ = 4.82 from r²SCAN's linear response for F1-1, since this one's own ε∞ wasn't calculated. Adding the shift gives 1.88 eV.

F3-1, one ordering of polymorph F3, has 63 atoms in the cell that was calculated.
Its relaxation, from the learned potential's structure, with the volume in Å³/atom, the pressure in GPa, the largest force in eV/Å and the energy in meV/atom above the last step's:
27.665 +0.28 0.473 +4.68
27.116 +0.65 0.477 +4.87
27.518 +0.11 0.186 +0.61
27.387 +0.07 0.108 +0.22
27.438 +0.02 0.035 0.00
Relaxed:
P1; a 11.888, b 12.382, c 14.295, α 106.1, β 105.7, γ 110.4
Na 0.976 0.793 0.866
Na 0.972 0.466 0.867
Na 0.462 0.278 0.860
Na 0.300 0.794 0.531
Na 0.787 0.616 0.525
Na 0.802 0.287 0.513
Na 0.948 0.117 0.850
Na 0.615 0.116 0.176
Na 0.288 0.113 0.518
Ca 0.636 0.461 0.189
Cu 0.904 0.851 0.441
Cu 0.352 0.713 0.890
Cu 0.467 0.562 0.688
Cu 0.840 0.971 0.327
Cu 0.465 0.659 0.043
Cu 0.031 0.777 0.210
Cu 0.759 0.568 0.940
Cu 0.008 0.065 0.204
Cu 0.754 0.255 0.933
Hg 0.995 0.410 0.217
Hg 0.126 0.305 0.684
Hg 0.390 0.421 0.340
Hg 0.423 0.105 0.329
Hg 0.479 0.804 0.354
Hg 0.747 0.922 0.950
Pd 0.141 0.623 0.693
Pd 0.120 0.957 0.689
Br 0.008 0.027 0.022
Br 0.916 0.548 0.690
Br 0.039 0.763 0.527
Br 0.539 0.539 0.540
Br 0.995 0.686 0.023
Br 0.898 0.222 0.692
Br 0.071 0.425 0.539
Br 0.550 0.214 0.528
Br 0.993 0.349 0.018
Br 0.901 0.877 0.694
Br 0.029 0.068 0.494
Br 0.567 0.887 0.551
Br 0.341 0.029 0.688
Br 0.242 0.559 0.363
Br 0.355 0.692 0.157
Br 0.914 0.585 0.241
Br 0.370 0.701 0.705
Br 0.222 0.200 0.345
Br 0.360 0.363 0.147
Br 0.893 0.194 0.229
Br 0.363 0.358 0.688
Br 0.240 0.883 0.354
Br 0.342 0.013 0.133
Br 0.872 0.859 0.185
Br 0.678 0.031 0.346
Br 0.589 0.543 0.019
Br 0.690 0.676 0.828
Br 0.240 0.511 0.890
Br 0.684 0.694 0.352
Br 0.612 0.240 0.034
Br 0.691 0.354 0.816
Br 0.197 0.158 0.840
Br 0.684 0.366 0.349
Br 0.567 0.865 0.031
Br 0.676 0.031 0.826
Br 0.222 0.823 0.851
Na has 6 Br at 2.83–3.06 Å; Ca has 6 Br at 2.86–2.92 Å; Cu has 3 or 4 Br at 2.33–2.68 Å; Hg has 2 to 5 Br at 2.47–2.97 Å (uncounted ones from 3.04); Pd has 4 Br at 2.46–2.50 Å.
By those neighbours, the Na polyhedra share corners and edges with one another and form a three-dimensional network; no two Ca share an anion; the Cu polyhedra share corners and edges with one another and form isolated groups; the Hg polyhedra share corners with one another and form isolated groups; no two Pd share an anion. All the bonds between cations and anions together form a three-dimensional network.

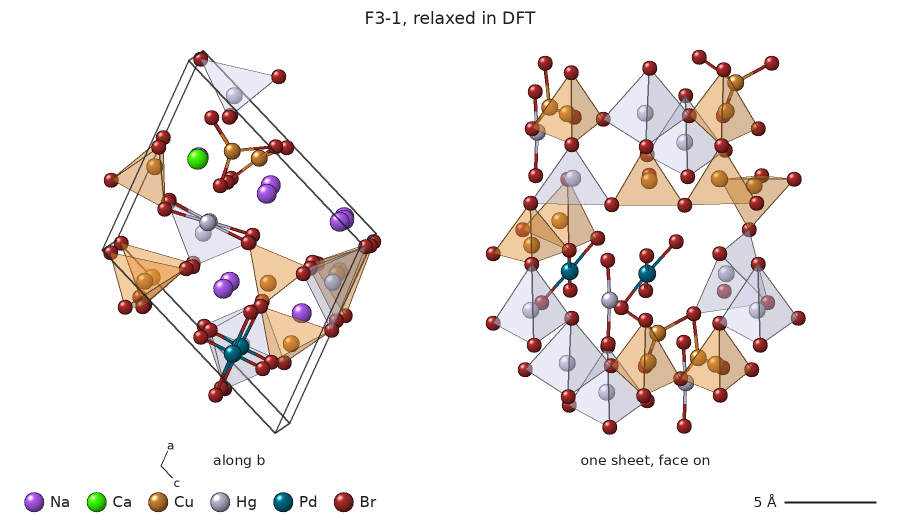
F3-1, relaxed in DFT, seen along b (left) and as one sheet, face on (right), with its conventional cell outlined. Polyhedra are drawn round Cu and Hg where four to nine neighbours enclose it, and the bonds of Na and Ca are left out.

Volume 27.44 Å³/atom. Energy +4.3 meV/atom above DFT's lowest, where the learned potential had +1.6 above its own lowest of these.
On the final k-mesh, 3×2×2, the largest force is 0.035 eV/Å.
The gap is 0.41 eV, and the smallest direct one 0.42 eV.
The valence top lies at k = (0.333, 0.000, 0.500) in the calculated cell's axes, and is 80% Cu d and 18% Br p. Its inverse masses along x, y and z are 0.07, 0.26 and 0.10 per electron mass.
The conduction bottom lies at k = (0.000, 0.000, 0.000) in the calculated cell's axes, and is 50% Pd d, 38% Br p and 7% Cu d. Its inverse masses along x, y and z are 0.26, 0.10 and 0.01 per electron mass.
The relaxation and the bands in r²SCAN+rVV10 took 173.73 CPU core-hours.
In our DFT code, on that code's own k-mesh, r²SCAN without rVV10 gives a gap of 0.41 eV and the hybrid with 20.7% exact exchange 1.99 eV. That share is 1/ε∞, with ε∞ = 4.82 from r²SCAN's linear response for F1-1, since this one's own ε∞ wasn't calculated. Adding the shift gives 2.00 eV.
The density of states per eV and atom, smeared by 0.1 eV, against the energy in eV from the valence top. An orbital's share counts only what lies in the atoms' spheres. Energies with no states are left out. Columns: total, Ca d, Cu d, Br p, Pd d, Hg s, Hg d.
-8.0: 0.12 0.00 0.00 0.02 0.00 0.00 0.08
-7.8: 0.36 0.00 0.00 0.04 0.00 0.00 0.24
-7.6: 0.33 0.00 0.00 0.03 0.00 0.00 0.24
-7.4: 1.04 0.00 0.00 0.05 0.00 0.00 0.83
-7.2: 1.68 0.00 0.00 0.05 0.00 0.00 1.39
-7.0: 1.00 0.00 0.00 0.02 0.00 0.00 0.85
-6.8: 0.22 0.00 0.00 0.00 0.00 0.00 0.19
-6.6: 0.01 0.00 0.00 0.00 0.00 0.00 0.00
-6.2: 0.10 0.00 0.00 0.03 0.00 0.01 0.01
-6.0: 0.31 0.00 0.00 0.10 0.00 0.04 0.02
-5.8: 0.31 0.00 0.00 0.10 0.01 0.03 0.02
-5.6: 0.28 0.00 0.01 0.09 0.01 0.02 0.02
-5.4: 0.42 0.00 0.01 0.15 0.03 0.02 0.02
-5.2: 0.63 0.00 0.01 0.23 0.07 0.02 0.02
-5.0: 0.54 0.00 0.01 0.21 0.06 0.01 0.01
-4.8: 0.49 0.00 0.01 0.20 0.02 0.00 0.01
-4.6: 0.47 0.00 0.02 0.20 0.01 0.00 0.01
-4.4: 0.84 0.00 0.04 0.38 0.02 0.00 0.01
-4.2: 1.10 0.00 0.06 0.50 0.03 0.00 0.02
-4.0: 1.10 0.00 0.07 0.51 0.02 0.00 0.02
-3.8: 1.09 0.00 0.08 0.52 0.02 0.00 0.02
-3.6: 1.16 0.00 0.09 0.55 0.03 0.00 0.02
-3.4: 1.21 0.00 0.10 0.58 0.03 0.00 0.03
-3.2: 1.17 0.00 0.10 0.58 0.02 0.00 0.02
-3.0: 1.23 0.00 0.09 0.63 0.03 0.00 0.02
-2.8: 1.26 0.00 0.07 0.67 0.03 0.00 0.03
-2.6: 1.19 0.00 0.06 0.64 0.02 0.00 0.03
-2.4: 1.22 0.00 0.06 0.67 0.03 0.00 0.04
-2.2: 0.76 0.00 0.05 0.40 0.04 0.00 0.03
-2.0: 0.60 0.00 0.05 0.23 0.14 0.00 0.01
-1.8: 0.53 0.00 0.16 0.09 0.17 0.00 0.00
-1.6: 0.51 0.00 0.20 0.07 0.15 0.00 0.00
-1.4: 0.60 0.00 0.36 0.06 0.10 0.00 0.00
-1.2: 0.90 0.00 0.71 0.06 0.03 0.00 0.00
-1.0: 1.19 0.00 0.94 0.09 0.03 0.00 0.00
-0.8: 1.27 0.00 1.01 0.10 0.02 0.00 0.00
-0.6: 1.18 0.00 0.90 0.12 0.02 0.00 0.00
-0.4: 0.83 0.00 0.62 0.10 0.01 0.00 0.00
-0.2: 0.66 0.00 0.48 0.09 0.00 0.00 0.00
0.0: 0.36 0.00 0.26 0.05 0.00 0.00 0.00
0.2: 0.03 0.00 0.01 0.01 0.00 0.00 0.00
0.4: 0.15 0.00 0.01 0.05 0.06 0.00 0.00
0.6: 0.15 0.00 0.00 0.05 0.06 0.00 0.00
0.8: 0.02 0.00 0.00 0.01 0.00 0.00 0.00
1.0: 0.05 0.00 0.00 0.02 0.00 0.01 0.00
1.2: 0.14 0.00 0.01 0.04 0.00 0.03 0.00
1.4: 0.26 0.00 0.01 0.08 0.00 0.06 0.00
1.6: 0.16 0.00 0.01 0.05 0.00 0.04 0.00
1.8: 0.14 0.00 0.00 0.05 0.00 0.03 0.01
2.0: 0.15 0.00 0.00 0.05 0.00 0.04 0.01
2.2: 0.03 0.00 0.00 0.01 0.00 0.01 0.00
3.2: 0.05 0.00 0.00 0.01 0.00 0.00 0.00
3.4: 0.14 0.00 0.01 0.02 0.00 0.00 0.00
3.6: 0.14 0.00 0.00 0.02 0.00 0.00 0.00
3.8: 0.24 0.02 0.00 0.02 0.00 0.00 0.00
4.0: 0.42 0.06 0.00 0.03 0.00 0.00 0.00
4.2: 0.43 0.08 0.00 0.03 0.00 0.00 0.00
4.4: 0.38 0.04 0.00 0.03 0.00 0.00 0.00
4.6: 0.47 0.03 0.01 0.04 0.00 0.00 0.00
4.8: 0.45 0.02 0.01 0.04 0.00 0.00 0.00
5.0: 0.48 0.02 0.01 0.04 0.00 0.00 0.00
5.2: 0.55 0.03 0.01 0.04 0.00 0.00 0.00
5.4: 0.60 0.04 0.01 0.05 0.00 0.00 0.00
5.6: 0.62 0.05 0.01 0.05 0.00 0.00 0.00
5.8: 0.65 0.04 0.01 0.06 0.00 0.00 0.00
6.0: 0.61 0.02 0.01 0.06 0.00 0.00 0.00

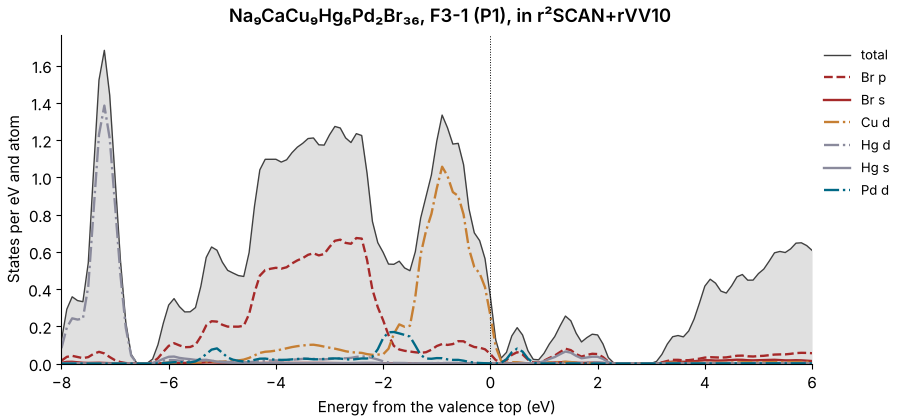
Density of states of F3-1, smeared by 0.1 eV. The gap on the k-mesh is 0.41 eV. The valence top has most weight on Cu d, and the conduction bottom on Pd d. No bands along a path were calculated for this cell of 63 atoms.
